# Thermoelectric transport: Ba2Ge3Br16, polymorph S2

The bands are VASP's, in r²SCAN, with a Hubbard U where the polymorph has one.

The nominal charges in Ba2Ge3Br16 are Ba +2, Ge +4 and Br -1.

## Thermoelectric transport in Ba2Ge3Br16 (S2)

The values are those of state S2, which stands for the polymorph. The bands, and any rates of scattering, are those of the calculation of the carriers.

### From the bands alone

The Seebeck coefficient S is the mean entropy that a carrier takes with it, over its charge. It depends on how the time between collisions changes with energy, and not on its size, so with few carriers, all of one kind, the bands nearly settle it. Rigid bands are filled to each doping. Two simple models show how much it hangs on the scattering: one time for all carriers, and a rate in proportion to the density of states, as sound waves give. σ/τ is the conductivity for each second of that one time. A mean S is tr(σS)/tr σ, in which each direction counts by its conductivity, so off-diagonal terms can put it outside the three entries shown. The second model's rate can turn the sign of S, which is that model's doing and no prediction. Where heat excites about as many carriers as the doping gives, electrons and holes cancel in S, which then hangs on the gap and on the ratio of their times.

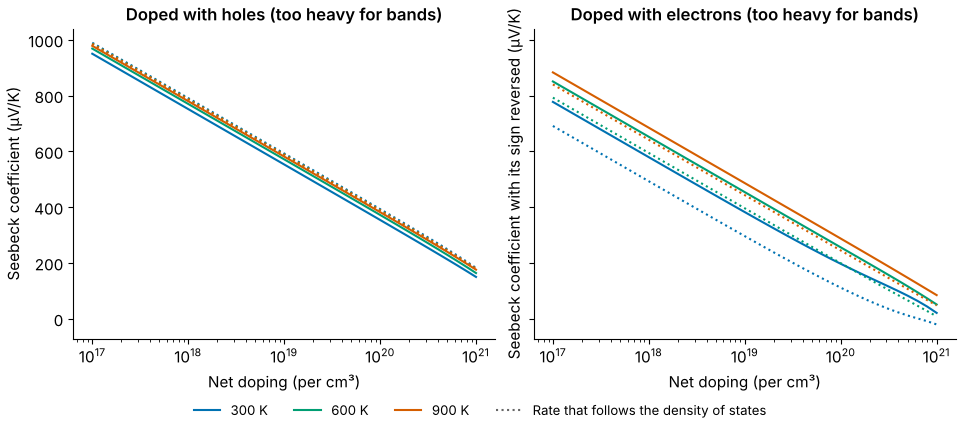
The Seebeck coefficient of Ba2Ge3Br16 (S2) from its bands alone, for grains side by side. Solid lines give every carrier the same time between collisions, and dotted ones a rate of scattering in proportion to the density of states. Where the carriers are too heavy for bands, the values are only formal.

With holes, which are too heavy for band transport, so that these are formal values, BoltzTraP2's sums give the following, with S in μV/K:

| T (K) | Net doping per cm³ | Fermi level into the band (eV) | S xx | S yy | S zz | Mean S | Mean S in the second model | σ/τ (S/(m s)) |
| --- | --- | --- | --- | --- | --- | --- | --- | --- |
| 300 | 10¹⁷ | −0.246 | +960 | +948 | +904 | +950 | +989 | 1.98×10¹⁴ |
| 300 | 3×10¹⁷ | −0.217 | +865 | +853 | +809 | +855 | +895 | 5.94×10¹⁴ |
| 300 | 10¹⁸ | −0.186 | +761 | +749 | +706 | +751 | +791 | 1.98×10¹⁵ |
| 300 | 3×10¹⁸ | −0.158 | +666 | +655 | +611 | +657 | +696 | 5.94×10¹⁵ |
| 300 | 10¹⁹ | −0.126 | +563 | +551 | +507 | +553 | +592 | 1.98×10¹⁶ |
| 300 | 3×10¹⁹ | −0.098 | +468 | +456 | +412 | +458 | +498 | 5.93×10¹⁶ |
| 300 | 10²⁰ | −0.066 | +365 | +351 | +306 | +354 | +393 | 1.97×10¹⁷ |
| 300 | 3×10²⁰ | −0.035 | +272 | +252 | +206 | +258 | +296 | 5.84×10¹⁷ |
| 300 | 10²¹ | +0.006 | +172 | +133 | +78 | +150 | +182 | 1.89×10¹⁸ |
| 600 | 10¹⁷ | −0.515 | +982 | +954 | +916 | +968 | +986 | 1.69×10¹⁴ |
| 600 | 3×10¹⁷ | −0.458 | +887 | +860 | +821 | +874 | +892 | 5.07×10¹⁴ |
| 600 | 10¹⁸ | −0.396 | +783 | +756 | +717 | +770 | +788 | 1.69×10¹⁵ |
| 600 | 3×10¹⁸ | −0.339 | +689 | +661 | +623 | +675 | +693 | 5.07×10¹⁵ |
| 600 | 10¹⁹ | −0.276 | +585 | +557 | +519 | +571 | +589 | 1.69×10¹⁶ |
| 600 | 3×10¹⁹ | −0.219 | +490 | +462 | +424 | +477 | +494 | 5.06×10¹⁶ |
| 600 | 10²⁰ | −0.156 | +386 | +358 | +319 | +372 | +390 | 1.68×10¹⁷ |
| 600 | 3×10²⁰ | −0.096 | +289 | +260 | +221 | +275 | +292 | 4.99×10¹⁷ |
| 600 | 10²¹ | −0.021 | +177 | +147 | +105 | +164 | +177 | 1.59×10¹⁸ |
| 900 | 10¹⁷ | −0.794 | +985 | +969 | +956 | +978 | +986 | 1.37×10¹⁴ |
| 900 | 3×10¹⁷ | −0.709 | +890 | +875 | +862 | +884 | +891 | 4.10×10¹⁴ |
| 900 | 10¹⁸ | −0.616 | +786 | +771 | +758 | +780 | +787 | 1.37×10¹⁵ |
| 900 | 3×10¹⁸ | −0.531 | +692 | +676 | +663 | +685 | +692 | 4.10×10¹⁵ |
| 900 | 10¹⁹ | −0.437 | +588 | +572 | +559 | +581 | +589 | 1.37×10¹⁶ |
| 900 | 3×10¹⁹ | −0.351 | +493 | +477 | +465 | +486 | +494 | 4.09×10¹⁶ |
| 900 | 10²⁰ | −0.257 | +389 | +373 | +361 | +382 | +389 | 1.36×10¹⁷ |
| 900 | 3×10²⁰ | −0.168 | +292 | +277 | +266 | +286 | +292 | 4.01×10¹⁷ |
| 900 | 10²¹ | −0.062 | +181 | +168 | +165 | +176 | +180 | 1.25×10¹⁸ |

With four different tenths of the k-points left out of the fit, the mean S at 300 K and 10¹⁹ holes per cm³ is +553.1, +553.8, +551.7 and +553.9.

With electrons, which are too heavy for band transport, so that these are formal values, BoltzTraP2's sums give the following, with S in μV/K:

| T (K) | Net doping per cm³ | Fermi level into the band (eV) | S xx | S yy | S zz | Mean S | Mean S in the second model | σ/τ (S/(m s)) |
| --- | --- | --- | --- | --- | --- | --- | --- | --- |
| 300 | 10¹⁷ | −0.177 | −812 | −735 | −686 | −777 | −691 | 6.75×10¹⁴ |
| 300 | 3×10¹⁷ | −0.148 | −717 | −640 | −592 | −683 | −596 | 2.03×10¹⁵ |
| 300 | 10¹⁸ | −0.117 | −614 | −537 | −488 | −579 | −493 | 6.74×10¹⁵ |
| 300 | 3×10¹⁸ | −0.089 | −519 | −442 | −393 | −485 | −398 | 2.01×10¹⁶ |
| 300 | 10¹⁹ | −0.057 | −417 | −339 | −290 | −382 | −296 | 6.62×10¹⁶ |
| 300 | 3×10¹⁹ | −0.027 | −325 | −246 | −196 | −291 | −205 | 1.91×10¹⁷ |
| 300 | 10²⁰ | +0.007 | −228 | −145 | −94 | −197 | −111 | 5.65×10¹⁷ |
| 300 | 3×10²⁰ | +0.044 | −144 | −55 | −5 | −119 | −38 | 1.33×10¹⁸ |
| 300 | 10²¹ | +0.099 | −31 | +49 | +65 | −21 | +21 | 2.54×10¹⁸ |
| 600 | 10¹⁷ | −0.427 | −865 | −816 | −781 | −851 | −792 | 3.07×10¹⁴ |
| 600 | 3×10¹⁷ | −0.370 | −771 | −722 | −687 | −756 | −698 | 9.20×10¹⁴ |
| 600 | 10¹⁸ | −0.308 | −667 | −618 | −583 | −652 | −594 | 3.06×10¹⁵ |
| 600 | 3×10¹⁸ | −0.251 | −572 | −523 | −488 | −557 | −499 | 9.18×10¹⁵ |
| 600 | 10¹⁹ | −0.188 | −468 | −420 | −385 | −454 | −396 | 3.04×10¹⁶ |
| 600 | 3×10¹⁹ | −0.131 | −373 | −325 | −290 | −359 | −302 | 9.00×10¹⁶ |
| 600 | 10²⁰ | −0.066 | −269 | −222 | −187 | −256 | −199 | 2.85×10¹⁷ |
| 600 | 3×10²⁰ | −0.003 | −172 | −129 | −94 | −161 | −107 | 7.47×10¹⁷ |
| 600 | 10²¹ | +0.082 | −53 | −44 | −10 | −51 | −9 | 1.61×10¹⁸ |
| 900 | 10¹⁷ | −0.693 | −888 | −872 | −835 | −883 | −840 | 1.88×10¹⁴ |
| 900 | 3×10¹⁷ | −0.607 | −793 | −777 | −740 | −788 | −745 | 5.64×10¹⁴ |
| 900 | 10¹⁸ | −0.514 | −690 | −673 | −637 | −685 | −641 | 1.88×10¹⁵ |
| 900 | 3×10¹⁸ | −0.429 | −595 | −579 | −542 | −590 | −547 | 5.63×10¹⁵ |
| 900 | 10¹⁹ | −0.335 | −491 | −475 | −438 | −486 | −443 | 1.87×10¹⁶ |
| 900 | 3×10¹⁹ | −0.249 | −396 | −380 | −344 | −391 | −348 | 5.55×10¹⁶ |
| 900 | 10²⁰ | −0.154 | −291 | −278 | −240 | −287 | −245 | 1.79×10¹⁷ |
| 900 | 3×10²⁰ | −0.063 | −194 | −187 | −148 | −192 | −150 | 4.87×10¹⁷ |
| 900 | 10²¹ | +0.053 | −81 | −103 | −57 | −85 | −47 | 1.17×10¹⁸ |

With four different tenths of the k-points left out of the fit, the mean S at 300 K and 10¹⁹ electrons per cm³ is −382.0, −383.1, −382.2 and −382.8.

### Limits

The error bar on a Seebeck coefficient from the bands alone is its largest change when a tenth of the k-points is left out of the fit. That covers the sampling alone, and not the functional or the model. Two of the holes' bands meet within 0.1 eV of the edge. The series rounds such a crossing, which can move the mass by more than its error bar. Two of the electrons' bands meet within 0.1 eV of the edge. The series rounds such a crossing, which can move the mass by more than its error bar. Spin–orbit coupling is left out of S2, though heavy elements make up much of a band edge in the run that relaxed the cell, so that side's mass is uncertain. No power factor is given for holes. The holes' conductivity mass is over 3 electron masses, so they would go only about an atomic spacing between collisions, and band transport doesn't describe them. No power factor is given for electrons. The electrons' conductivity mass is over 3 electron masses, so they would go only about an atomic spacing between collisions, and band transport doesn't describe them. The holes are so heavy that they may hop, and the Seebeck coefficient of a band then doesn't apply. The electrons are so heavy that they may hop, and the Seebeck coefficient of a band then doesn't apply. The bands are taken as rigid, and as they are at 0 K. Whether the crystal can be doped so far, or survives these temperatures, isn't decided here.
